# Photoelasticity: Cs2SrRhCl7, polymorph S1

The nominal charges in Cs2SrRhCl7 are Cs +1, Sr +2, Rh +3 and Cl -1.

The modes are from r²SCAN+rVV10, and the response to a field from r²SCAN, in our DFT code. The log of the vibrations tells of the occupations.

A strain changes the refractive indices. The photoelastic tensor p is the slope of the inverse of ε∞ against the strain.

The relaxed cell was strained in each of the six ways, in both senses, with the atoms held at their fractional places. The stress in GPa, positive in tension, and the forces in eV/Å are from r²SCAN+rVV10 on a mesh of 4×4×2 k-points. ε∞ is from r²SCAN on a mesh of 3×3×2. Shears are engineering strains, and tensors are listed as xx, yy, zz, yz, xz and xy. Our DFT code returned:

```
strain xx +1%
stress 0.6738 0.3055 0.1400 0.0000 -0.0014 0.0000
ε∞ 3.091296 2.902926 3.048424 0.000000 0.000303 0.000000
Cl1 0.00013 0.00066 -0.00237
Cl2 0.07766 -0.07170 -0.01239
Cl3 -0.00039 -0.00048 0.00791
Cl4 -0.07766 -0.07170 0.01239
Cl5 -0.07865 -0.07243 -0.01175
Cl6 -0.00013 0.00066 0.00237
Cl7 0.07865 -0.07243 0.01175
Cl8 -0.07669 0.07082 0.01061
Cl9 -0.07708 0.07170 -0.00979
Cl10 -0.00003 0.00058 0.00000
Cl11 0.07669 0.07082 -0.01061
Cl12 0.07708 0.07170 0.00979
Cl13 0.00003 0.00058 0.00000
Cl14 0.00039 -0.00048 -0.00791
Sr1 0.00007 0.00268 0.02834
Sr2 -0.00007 0.00268 -0.02834
Rh1 0.00132 0.00080 -0.00437
Rh2 -0.00132 0.00080 0.00437
Cs1 0.00023 -0.00090 0.00605
Cs2 -0.00023 -0.00090 -0.00605
Cs3 0.00012 -0.00175 -0.01749
Cs4 -0.00012 -0.00175 0.01749

strain xx -1%
stress -0.7340 -0.3311 -0.1482 0.0000 -0.0002 0.0000
ε∞ 3.121425 2.929696 3.085042 0.000000 0.000320 0.000000
Cl1 0.00016 -0.00087 0.00245
Cl2 -0.08296 0.07893 0.01223
Cl3 0.00013 0.00032 -0.01000
Cl4 0.08296 0.07893 -0.01223
Cl5 0.08218 0.07800 0.01235
Cl6 -0.00016 -0.00087 -0.00245
Cl7 -0.08218 0.07800 -0.01235
Cl8 0.07999 -0.07770 -0.01028
Cl9 0.07970 -0.07655 0.01060
Cl10 -0.00018 -0.00093 -0.00035
Cl11 -0.07999 -0.07770 0.01028
Cl12 -0.07970 -0.07655 -0.01060
Cl13 0.00018 -0.00093 0.00035
Cl14 -0.00013 0.00032 0.01000
Sr1 -0.00094 -0.00256 -0.02940
Sr2 0.00094 -0.00256 0.02940
Rh1 0.00151 -0.00193 0.00442
Rh2 -0.00151 -0.00193 -0.00442
Cs1 -0.00001 0.00094 -0.00693
Cs2 0.00001 0.00094 0.00693
Cs3 0.00033 0.00235 0.01721
Cs4 -0.00033 0.00235 -0.01721

strain yy +1%
stress 0.3051 0.6526 0.1678 0.0000 -0.0013 0.0000
ε∞ 3.094253 2.903499 3.045817 0.000000 0.000283 0.000000
Cl1 0.00012 -0.00157 -0.01008
Cl2 0.06224 -0.11323 -0.01245
Cl3 -0.00018 0.00428 0.01005
Cl4 -0.06224 -0.11323 0.01245
Cl5 -0.06313 -0.11401 -0.01172
Cl6 -0.00012 -0.00157 0.01008
Cl7 0.06313 -0.11401 0.01172
Cl8 -0.06245 0.11295 0.01238
Cl9 -0.06281 0.11393 -0.01144
Cl10 -0.00012 -0.02142 -0.00115
Cl11 0.06245 0.11295 -0.01238
Cl12 0.06281 0.11393 0.01144
Cl13 0.00012 -0.02142 0.00115
Cl14 0.00018 0.00428 -0.01005
Sr1 -0.00040 0.02040 -0.00502
Sr2 0.00040 0.02040 0.00502
Rh1 0.00133 0.00220 0.00820
Rh2 -0.00133 0.00220 -0.00820
Cs1 0.00006 0.00172 -0.00422
Cs2 -0.00006 0.00172 0.00422
Cs3 0.00019 -0.00527 -0.01899
Cs4 -0.00019 -0.00527 0.01899

strain yy -1%
stress -0.3314 -0.7024 -0.1792 0.0000 -0.0005 0.0000
ε∞ 3.118084 2.929415 3.087684 0.000000 0.000341 0.000000
Cl1 0.00019 0.00170 0.01131
Cl2 -0.06852 0.12100 0.01237
Cl3 -0.00014 -0.00492 -0.01187
Cl4 0.06852 0.12100 -0.01237
Cl5 0.06763 0.12011 0.01238
Cl6 -0.00019 0.00170 -0.01131
Cl7 -0.06763 0.12011 -0.01238
Cl8 0.06672 -0.12036 -0.01223
Cl9 0.06640 -0.11931 0.01242
Cl10 -0.00008 0.02392 0.00014
Cl11 -0.06672 -0.12036 0.01223
Cl12 -0.06640 -0.11931 -0.01242
Cl13 0.00008 0.02392 -0.00014
Cl14 0.00014 -0.00492 0.01187
Sr1 -0.00040 -0.02235 0.00597
Sr2 0.00040 -0.02235 -0.00597
Rh1 0.00151 -0.00362 -0.00843
Rh2 -0.00151 -0.00362 0.00843
Cs1 0.00018 -0.00201 0.00525
Cs2 -0.00018 -0.00201 -0.00525
Cs3 0.00026 0.00585 0.01932
Cs4 -0.00026 0.00585 -0.01932

strain zz +1%
stress 0.1383 0.1659 0.9072 0.0000 0.0004 0.0000
ε∞ 3.090747 2.898455 3.058309 0.000000 0.000314 0.000000
Cl1 -0.00047 0.00210 -0.24502
Cl2 0.00059 -0.01133 -0.01716
Cl3 0.00020 -0.00329 0.17448
Cl4 -0.00059 -0.01133 0.01716
Cl5 -0.00151 -0.01213 -0.01655
Cl6 0.00047 0.00210 0.24502
Cl7 0.00151 -0.01213 0.01655
Cl8 -0.00498 0.01145 0.01412
Cl9 -0.00539 0.01243 -0.01329
Cl10 -0.00019 -0.00200 -0.01659
Cl11 0.00498 0.01145 -0.01412
Cl12 0.00539 0.01243 0.01329
Cl13 0.00019 -0.00200 0.01659
Cl14 -0.00020 -0.00329 -0.17448
Sr1 -0.00052 0.00559 -0.00845
Sr2 0.00052 0.00559 0.00845
Rh1 0.00157 -0.00154 0.04184
Rh2 -0.00157 -0.00154 -0.04184
Cs1 -0.00001 -0.00077 0.00222
Cs2 0.00001 -0.00077 -0.00222
Cs3 0.00025 -0.00051 0.00491
Cs4 -0.00025 -0.00051 -0.00491

strain zz -1%
stress -0.1500 -0.1813 -1.0007 0.0000 -0.0024 0.0000
ε∞ 3.121789 2.934362 3.075974 0.000000 0.000313 0.000000
Cl1 0.00087 -0.00256 0.27651
Cl2 -0.00222 0.01375 0.01677
Cl3 -0.00059 0.00343 -0.19703
Cl4 0.00222 0.01375 -0.01677
Cl5 0.00136 0.01288 0.01693
Cl6 -0.00087 -0.00256 -0.27651
Cl7 -0.00136 0.01288 -0.01693
Cl8 0.00508 -0.01357 -0.01335
Cl9 0.00481 -0.01253 0.01367
Cl10 0.00000 0.00058 0.02035
Cl11 -0.00508 -0.01357 0.01335
Cl12 -0.00481 -0.01253 -0.01367
Cl13 0.00000 0.00058 -0.02035
Cl14 0.00059 0.00343 0.19703
Sr1 -0.00024 -0.00391 0.01122
Sr2 0.00024 -0.00391 -0.01122
Rh1 0.00126 0.00056 -0.04654
Rh2 -0.00126 0.00056 0.04654
Cs1 0.00025 0.00077 -0.00252
Cs2 -0.00025 0.00077 0.00252
Cs3 0.00020 0.00058 -0.00817
Cs4 -0.00020 0.00058 0.00817

strain yz +2%
stress -0.0096 -0.0092 -0.0189 0.4094 -0.0009 -0.0009
ε∞ 3.106202 2.916099 3.066924 0.002003 0.000312 -0.000034
Cl1 0.00016 -0.05537 0.00579
Cl2 -0.01351 -0.02276 -0.04529
Cl3 -0.00015 0.06494 -0.00833
Cl4 -0.01188 0.02550 -0.04591
Cl5 0.01348 -0.02271 -0.04475
Cl6 -0.00015 0.05515 0.00340
Cl7 0.01363 0.02379 -0.04615
Cl8 0.01684 0.02114 0.04605
Cl9 -0.01834 -0.02157 0.04759
Cl10 -0.00003 0.01702 0.00861
Cl11 0.01716 -0.02347 0.04714
Cl12 -0.01735 0.02126 0.04533
Cl13 0.00016 -0.01198 0.00829
Cl14 0.00016 -0.06506 -0.00417
Sr1 -0.00046 -0.02507 -0.00471
Sr2 0.00028 0.02025 -0.00932
Rh1 0.00140 0.02169 -0.00064
Rh2 -0.00142 -0.02298 -0.00058
Cs1 0.00012 -0.00946 -0.00057
Cs2 -0.00013 0.00955 -0.00213
Cs3 0.00024 -0.04084 0.00303
Cs4 -0.00021 0.04094 -0.00267

strain yz -2%
stress -0.0096 -0.0092 -0.0189 -0.4094 -0.0009 0.0009
ε∞ 3.106202 2.916099 3.066924 -0.002003 0.000312 0.000034
Cl1 0.00015 0.05515 -0.00340
Cl2 0.01188 0.02550 0.04591
Cl3 -0.00016 -0.06506 0.00417
Cl4 0.01351 -0.02276 0.04529
Cl5 -0.01363 0.02379 0.04615
Cl6 -0.00016 -0.05537 -0.00579
Cl7 -0.01348 -0.02271 0.04475
Cl8 -0.01716 -0.02347 -0.04714
Cl9 0.01735 0.02126 -0.04533
Cl10 -0.00016 -0.01198 -0.00829
Cl11 -0.01684 0.02114 -0.04605
Cl12 0.01834 -0.02157 -0.04759
Cl13 0.00003 0.01702 -0.00861
Cl14 0.00015 0.06494 0.00833
Sr1 -0.00028 0.02025 0.00932
Sr2 0.00046 -0.02507 0.00471
Rh1 0.00142 -0.02298 0.00058
Rh2 -0.00140 0.02169 0.00064
Cs1 0.00013 0.00955 0.00213
Cs2 -0.00012 -0.00946 0.00057
Cs3 0.00021 0.04094 0.00267
Cs4 -0.00024 -0.04084 -0.00303

strain xz +2%
stress -0.0063 -0.0095 -0.0091 0.0000 0.3283 0.0000
ε∞ 3.106121 2.916387 3.067114 0.000000 0.006479 0.000000
Cl1 -0.04091 -0.00008 -0.00006
Cl2 -0.01665 -0.01537 0.03231
Cl3 0.03909 0.00006 -0.00131
Cl4 0.01665 -0.01537 -0.03231
Cl5 -0.01602 0.01904 -0.03045
Cl6 0.04091 -0.00008 0.00006
Cl7 0.01602 0.01904 0.03045
Cl8 0.01025 0.02011 -0.03887
Cl9 -0.01056 -0.02326 -0.03727
Cl10 0.00402 -0.00013 -0.00050
Cl11 -0.01025 0.02011 0.03887
Cl12 0.01056 -0.02326 0.03727
Cl13 -0.00402 -0.00013 0.00050
Cl14 -0.03909 0.00006 0.00131
Sr1 0.06467 -0.00010 -0.00437
Sr2 -0.06467 -0.00010 0.00437
Rh1 -0.01513 -0.00052 -0.00088
Rh2 0.01513 -0.00052 0.00088
Cs1 0.00971 0.00002 0.00001
Cs2 -0.00971 0.00002 -0.00001
Cs3 -0.03483 0.00022 0.00176
Cs4 0.03483 0.00022 -0.00176

strain xz -2%
stress -0.0039 -0.0079 -0.0145 0.0000 -0.3301 0.0000
ε∞ 3.106072 2.916431 3.067041 0.000000 -0.005853 0.000000
Cl1 0.04123 -0.00010 0.00287
Cl2 0.01587 0.01903 -0.03089
Cl3 -0.03940 0.00008 -0.00315
Cl4 -0.01587 0.01903 0.03089
Cl5 0.01503 -0.01705 0.03269
Cl6 -0.04123 -0.00010 -0.00287
Cl7 -0.01503 -0.01705 -0.03269
Cl8 -0.01091 -0.02343 0.03784
Cl9 0.00923 0.02196 0.03952
Cl10 -0.00423 -0.00019 -0.00012
Cl11 0.01091 -0.02343 -0.03784
Cl12 -0.00923 0.02196 -0.03952
Cl13 0.00423 -0.00019 0.00012
Cl14 0.03940 0.00008 0.00315
Sr1 -0.06551 -0.00004 -0.00370
Sr2 0.06551 -0.00004 0.00370
Rh1 0.01795 -0.00051 -0.00127
Rh2 -0.01795 -0.00051 0.00127
Cs1 -0.00944 0.00003 0.00054
Cs2 0.00944 0.00003 -0.00054
Cs3 0.03531 0.00020 0.00166
Cs4 -0.03531 0.00020 -0.00166

strain xy +2%
stress -0.0318 -0.0307 -0.0107 -0.0009 -0.0009 0.7122
ε∞ 3.107608 2.916797 3.067278 -0.000019 0.000327 0.014062
Cl1 0.00215 -0.00030 0.00112
Cl2 -0.18482 0.16885 -0.01500
Cl3 -0.00049 -0.00003 -0.00151
Cl4 -0.16349 -0.14614 -0.01631
Cl5 -0.16414 -0.14700 0.01750
Cl6 0.00183 0.00009 -0.00110
Cl7 -0.18371 0.16802 0.01552
Cl8 0.18146 -0.16852 0.02004
Cl9 0.18083 -0.16754 -0.02036
Cl10 0.00286 -0.00006 -0.00014
Cl11 0.16211 0.14633 0.02098
Cl12 0.16216 0.14740 -0.02236
Cl13 0.00307 -0.00008 0.00027
Cl14 -0.00015 -0.00025 0.00150
Sr1 0.00327 0.00022 -0.00429
Sr2 0.00410 0.00031 0.00412
Rh1 0.00506 -0.00107 0.00059
Rh2 0.00222 -0.00069 -0.00062
Cs1 -0.00158 -0.00012 0.00062
Cs2 -0.00184 0.00015 -0.00062
Cs3 -0.00521 0.00013 0.00183
Cs4 -0.00569 0.00029 -0.00179

strain xy -2%
stress -0.0318 -0.0307 -0.0107 0.0009 -0.0009 -0.7122
ε∞ 3.107608 2.916797 3.067278 0.000019 0.000327 -0.014062
Cl1 -0.00183 0.00009 0.00110
Cl2 0.16349 -0.14614 0.01631
Cl3 0.00015 -0.00025 -0.00150
Cl4 0.18482 0.16885 0.01500
Cl5 0.18371 0.16802 -0.01552
Cl6 -0.00215 -0.00030 -0.00112
Cl7 0.16414 -0.14700 -0.01750
Cl8 -0.16211 0.14633 -0.02098
Cl9 -0.16216 0.14740 0.02236
Cl10 -0.00307 -0.00008 -0.00027
Cl11 -0.18146 -0.16852 -0.02004
Cl12 -0.18083 -0.16754 0.02036
Cl13 -0.00286 -0.00006 0.00014
Cl14 0.00049 -0.00003 0.00151
Sr1 -0.00410 0.00031 -0.00412
Sr2 -0.00327 0.00022 0.00429
Rh1 -0.00222 -0.00069 0.00062
Rh2 -0.00506 -0.00107 -0.00059
Cs1 0.00184 0.00015 0.00062
Cs2 0.00158 -0.00012 -0.00062
Cs3 0.00569 0.00029 0.00179
Cs4 0.00521 0.00013 -0.00183
```

For the strain xx, ε∞ xx has the slope (3.091296 − 3.121425)/0.02 = -1.5065. The slope of the inverse is −ε∞⁻¹ (slope) ε∞⁻¹. Here and for the indices, ε∞ is the unstrained one of the permittivity's run, from a mesh of 3×3×2, whose xx, yy, zz, yz, xz and xy are 3.1140, 2.9181, 3.0676, 0.0000, -0.0007, 0.0000. With the light's pairs xx, yy, zz, yz, xz and xy as rows and the strains as columns, and averaged over the symmetry, p with the atoms held is:

```
 0.155   0.123   0.160   0.000   0.000   0.000
 0.157   0.152   0.211   0.000   0.000   0.000
 0.195   0.222   0.094   0.000   0.000   0.000
 0.000   0.000   0.000  -0.011   0.000   0.000
 0.000   0.000   0.000   0.000  -0.032   0.000
 0.000   0.000   0.000   0.000   0.000  -0.077
```

The strain's forces shift the atoms by the inverse of the force constants times those forces, and the Raman tensors turn the shifts into a further change of ε∞, 4π/V times their product. That adds:

```
 0.145   0.120   0.091   0.000   0.000   0.000
 0.100   0.179   0.057   0.000   0.000   0.000
 0.032   0.051   0.184   0.000   0.001   0.000
 0.000   0.000   0.000   0.040   0.000   0.000
-0.002   0.000   0.000   0.000  -0.008   0.000
 0.000   0.000   0.000   0.000   0.000   0.058
```

So the whole tensor is:

```
 0.300   0.243   0.251   0.000   0.000   0.000
 0.257   0.331   0.268   0.000   0.000   0.000
 0.227   0.273   0.278   0.000   0.001   0.000
 0.000   0.000   0.000   0.029   0.000   0.000
-0.002   0.000   0.000   0.000  -0.040   0.000
 0.000   0.000   0.000   0.000   0.000  -0.019
```

The strain yy was repeated from a mesh of 4×4×2, which returned these values of ε∞ for its two senses:

```
3.101352 2.905094 3.046082 0.000000 0.000161 0.000000
3.125038 2.931334 3.087955 0.000000 0.000214 0.000000
```

Its largest entry is p₂₂ = 0.331. The entries with the atoms held miss the crystal's symmetry by up to 0.0000, the tests of the frequencies move the ions' part by up to 0.0188, and the Raman tensors' error by up to 0.0641. That repeat moves its column by up to 0.0019. In quadrature, and rounded up, that is ±0.067. The cutoff and the size of the strains weren't tested.

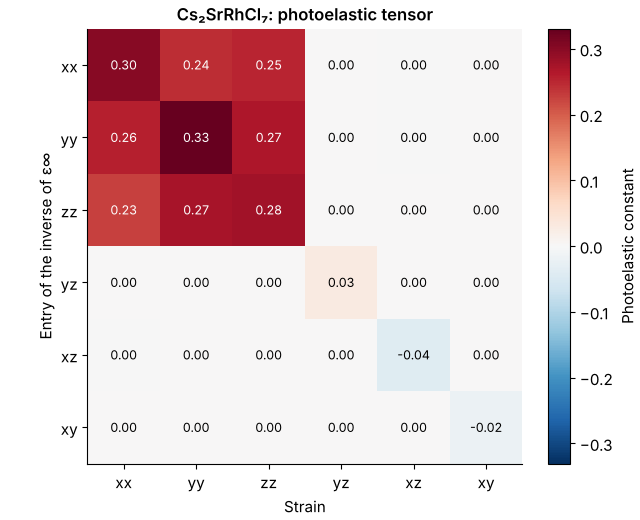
The photoelastic constants of polymorph S1 of Cs2SrRhCl7, with the atoms free: the change of each entry of the inverse of ε∞ for each strain.

The same stresses and forces give the elastic constants in GPa, with the atoms free:

```
48.9   8.1  12.7   0.0  -0.3   0.0
 8.1  26.2  11.0   0.0   0.0   0.0
12.7  11.0  37.5   0.0   0.0   0.0
 0.0   0.0   0.0  10.0   0.0   0.0
-0.3   0.0   0.0   0.0   4.2   0.0
 0.0   0.0   0.0   0.0   0.0   6.9
```

Their inverse gives the strains for a pressure of 1 GPa as -1.2027, -2.8511, -1.4234, 0.0000, -0.1033, 0.0000%. Through p, ε∞ then changes by 0.13692, 0.13912 and 0.13620 along x, y and z, and over 2n that is 0.03880, 0.04072 and 0.03888 in the index for each GPa.

Sound bends light in proportion to n⁶p²/ρv³. The density ρ is 3620 kg/m³, and the speed v of a compression along each axis, taken as √(C/ρ) with that axis's own constant, is 3674, 2689 and 3219 m/s. With the light's polarisation as rows and the sound's direction as columns, the figures in 10⁻¹⁵ s³/kg are:

```
15.18  25.39  15.75
 9.17  38.61  14.78
 8.25  30.58  18.53
```

That leaves out the coupling to shear waves along an axis of low symmetry.

The error bars are numerical, and rounded up. They leave out the functional's own error, which is usually the larger, and all effects of temperature.

```
Our DFT code, r²SCAN+rVV10, the stress and forces of a strained cell: 22 atoms (P2_1 at rest), 4×4×2 k-points, 500 eV, 95 s (median of 10 runs) on 16 CPU threads (Intel(R) Xeon(R) Processor @ 2.30GHz)
Our DFT code, r²SCAN, ε∞ of a strained cell: 22 atoms (P2_1 at rest), 3×3×2 k-points, 500 eV, 6.0 min (median of 8 runs) on 16 CPU threads (Intel(R) Xeon(R) Processor @ 2.50GHz)
Our DFT code, r²SCAN, ε∞ of a strained cell: 22 atoms (P2_1 at rest), 3×3×2 k-points, 500 eV, 160 s (median of 2 runs) on 16 CPU threads (Intel(R) Xeon(R) Processor)
Our DFT code, r²SCAN, ε∞ of a strained cell: 22 atoms (P2_1 at rest), 3×3×2 k-points, 500 eV, 3.2 min (median of 2 runs) on 16 CPU threads (Intel(R) Xeon(R) Processor @ 2.30GHz)
Our DFT code, r²SCAN+rVV10, the stress and forces of a strained cell: 22 atoms (P2_1 at rest), 4×4×2 k-points, 500 eV, 93 s (median of 2 runs) on 16 CPU threads (Intel(R) Xeon(R) Processor)
Our DFT code, r²SCAN, ε∞ of a strained cell, from a finer mesh: 22 atoms (P2_1 at rest), 4×4×2 k-points, 500 eV, 5.6 min (median of 2 runs) on 16 CPU threads (Intel(R) Xeon(R) Processor @ 2.30GHz)
```
